# Inelastic neutron scattering: K2Na2Ca10Ag3HgCl28, polymorph S68

The nominal charges in K2Na2Ca10Ag3HgCl28 are K +1, Na +1, Ca +2, Ag +1, Hg +1 and Cl -1.

The phonons here are calculated in the learned interatomic potential that was used for the structure search.

A neutron that creates a phonon loses that phonon's energy, so the scattering at each momentum transfer Q maps the spectrum. For one mode of angular frequency ω and eigenvector e, the strength is |Σ b·exp(−Q·U·Q/2)·(Q·e)/√m|²·(n + 1)·ħ/(2ω). Σ runs over the primitive cell's N atoms, b is the natural element's coherent scattering length in pymatgen's table, U the atom's mean square displacement, m its mass and n the mode's occupation. The dynamical matrix is taken at Q with the atoms' positions in its phases, so e already holds the phase factor through which the atoms interfere. S(Q, E) is the sum of the strengths in an energy bin, averaged over the directions of Q, and divided by N and by the bin's width. Modes under 0.1 THz are left out.

## Polymorph S68

The phonons are the learned potential's, from a supercell of 1702 atoms. In each of 40 shells of Q, 0.25 1/Å thick, 100 vectors were drawn at random. The table gives S(Q, E) in thousandths of fm² per meV and atom, averaged over ranges of Q in 1/Å. Empty rows are skipped. Below the optical modes the scattering comes from few of the vectors, and is the least sure. Warming fills the low modes, but its thermal factor also weakens every one-phonon line, so the warm spectrum can lie under the cold one at high energies.

| Energy (meV) | 20 K, Q 0 to 2 | 20 K, Q 2 to 4 | 20 K, Q 4 to 6 | 20 K, Q 6 to 8 | 20 K, Q 8 to 10 | 300 K, Q 2 to 10 |
| --- | --- | --- | --- | --- | --- | --- |
| 0.0 to 1.0 | 0.9 | 17.2 | 20.1 | 83.2 | 208.1 | 261.1 |
| 1.0 to 2.1 | 2.7 | 70.4 | 142.7 | 179.8 | 287.2 | 563.1 |
| 2.1 to 3.1 | 10.0 | 136.7 | 334.4 | 590.9 | 816.4 | 950.7 |
| 3.1 to 4.2 | 7.2 | 111.0 | 270.8 | 460.3 | 658.4 | 699.4 |
| 4.2 to 5.2 | 12.9 | 157.5 | 393.7 | 606.8 | 923.5 | 884.7 |
| 5.2 to 6.3 | 21.1 | 209.2 | 491.1 | 843.3 | 1148.4 | 988.8 |
| 6.3 to 7.3 | 20.3 | 197.5 | 469.8 | 818.3 | 1120.1 | 855.3 |
| 7.3 to 8.4 | 18.6 | 168.7 | 423.5 | 714.0 | 993.9 | 680.6 |
| 8.4 to 9.4 | 16.0 | 143.9 | 355.4 | 600.8 | 842.2 | 525.0 |
| 9.4 to 10.5 | 14.8 | 127.5 | 319.5 | 540.9 | 766.1 | 438.8 |
| 10.5 to 11.5 | 13.0 | 111.6 | 282.9 | 499.0 | 686.3 | 377.5 |
| 11.5 to 12.6 | 13.3 | 110.7 | 285.0 | 497.2 | 687.6 | 360.5 |
| 12.6 to 13.6 | 12.0 | 99.4 | 262.1 | 462.5 | 625.0 | 314.5 |
| 13.6 to 14.7 | 10.1 | 80.0 | 198.4 | 350.8 | 466.9 | 228.9 |
| 14.7 to 15.7 | 8.1 | 68.5 | 165.7 | 299.9 | 412.8 | 189.4 |
| 15.7 to 16.8 | 8.0 | 58.9 | 154.4 | 267.5 | 382.2 | 164.9 |
| 16.8 to 17.8 | 8.2 | 59.8 | 149.7 | 261.4 | 379.6 | 154.6 |
| 17.8 to 18.9 | 8.0 | 55.9 | 138.9 | 256.6 | 351.0 | 142.1 |
| 18.9 to 19.9 | 9.6 | 64.2 | 161.8 | 284.1 | 411.3 | 157.2 |
| 19.9 to 21.0 | 10.9 | 76.0 | 189.6 | 328.9 | 462.6 | 180.1 |
| 21.0 to 22.0 | 8.8 | 59.6 | 155.0 | 269.1 | 378.3 | 143.3 |
| 22.0 to 23.0 | 7.9 | 50.4 | 127.0 | 220.0 | 314.2 | 114.8 |
| 23.0 to 24.1 | 6.7 | 42.6 | 107.9 | 185.2 | 271.7 | 94.5 |
| 24.1 to 25.1 | 6.2 | 34.4 | 90.4 | 154.7 | 231.4 | 77.0 |
| 25.1 to 26.2 | 7.1 | 37.8 | 98.5 | 179.1 | 258.5 | 86.0 |
| 26.2 to 27.2 | 6.2 | 29.7 | 74.5 | 133.5 | 195.3 | 64.8 |
| 27.2 to 28.3 | 7.4 | 33.7 | 83.4 | 150.1 | 222.5 | 74.3 |
| 28.3 to 29.3 | 7.9 | 34.3 | 94.7 | 168.4 | 238.9 | 82.3 |
| 29.3 to 30.4 | 6.4 | 28.9 | 74.3 | 131.8 | 191.4 | 65.9 |
| 30.4 to 31.4 | 5.8 | 24.6 | 64.8 | 110.0 | 172.2 | 55.9 |
| 31.4 to 32.5 | 4.9 | 21.5 | 54.1 | 96.0 | 150.2 | 47.5 |
| 32.5 to 33.5 | 3.6 | 16.7 | 39.7 | 74.3 | 110.4 | 35.4 |
| 33.5 to 34.6 | 2.5 | 11.4 | 32.2 | 53.0 | 80.4 | 25.6 |
| 34.6 to 35.6 | 1.6 | 7.3 | 19.6 | 34.1 | 50.2 | 15.9 |
| 35.6 to 36.7 | 1.1 | 5.5 | 13.0 | 24.6 | 35.9 | 11.5 |
| 36.7 to 37.7 | 0.4 | 2.3 | 5.6 | 9.8 | 14.9 | 4.6 |
| 37.7 to 38.8 | 0.3 | 1.3 | 3.9 | 6.3 | 10.4 | 3.1 |
| 38.8 to 39.8 | 0.2 | 1.8 | 2.8 | 4.9 | 7.9 | 2.4 |
| 39.8 to 40.9 | 0.0 | 0.1 | 0.3 | 0.2 | 1.0 | 0.2 |

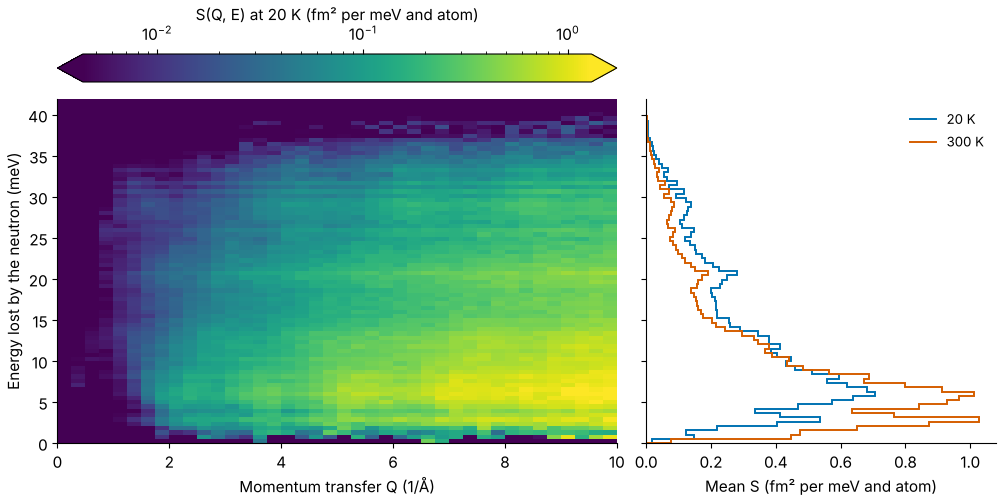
The coherent one-phonon scattering by a powder of S68 at 20 K (left, on a logarithmic scale), and its mean over Q from 2 to 10 1/Å at two temperatures (right). The speckle comes from sampling 100 vectors in each shell of Q.

These are the peaks of the mean spectrum at 20 K. A peak is a bin, 0.52 meV wide, that stands over three combined standard errors above the dip between it and any higher one. The search starts after the first bin that lies wholly above 0.1 THz, and at most the ten highest are listed.

| Energy (meV) | THz | S (fm² per meV and atom) | Standard error of S over ten batches of directions |
| --- | --- | --- | --- |
| 2.9 | 0.70 | 0.5363 | ±0.0141 |
| 6.0 | 1.46 | 0.7074 | ±0.0124 |
| 8.1 | 1.96 | 0.5935 | ±0.0052 |
| 11.8 | 2.85 | 0.4119 | ±0.0051 |
| 20.7 | 5.00 | 0.2790 | ±0.0041 |
| 25.9 | 6.27 | 0.1482 | ±0.0025 |
| 29.1 | 7.03 | 0.1390 | ±0.0022 |
| 30.6 | 7.41 | 0.1157 | ±0.0012 |
| 31.7 | 7.66 | 0.0963 | ±0.0019 |
| 33.3 | 8.04 | 0.0662 | ±0.0005 |

## Limits

As a test, six supercells were drawn from the harmonic phonons' own distribution of displacements, with zero-point motion. This is the rms force that the harmonic constants miss in them, as a share of the whole, at the first of 100, 300 and 600 K where it passes 40%. The test's supercell is smaller than the phonons', and has harmonic constants of its own. A large share need not shift an element's mean frequency much.

| T (K) | All atoms of S68 | Na | Cl | K | Ca | Ag | Hg |
| --- | --- | --- | --- | --- | --- | --- | --- |
| 100 | 24% | 29% | 23% | 24% | 21% | 42% | 45% |
| 300 | 46% | 52% | 40% | 40% | 36% | 73% | 83% |

The bars cover the sampling alone. Incoherent scattering, absorption, scattering by several phonons and the modes' widths are left out, as is which Q and E an instrument can reach. For these phonons DFT's structure of S68 was relaxed afresh in the learned potential, which changed it by 0.4% in volume and up to 0.44 Å in an atom's place. The phonons are those of the result, which can differ from the search's structure too. In S68 46% of the rms force at 300 K isn't harmonic, so its values at that temperature and above are rough. For Hg in S68 45% of the rms force isn't harmonic at 100 K, so that element's motion is rough from there. No separate long-range electric term is added to the phonons, so the splitting of longitudinal from transverse optical modes is missing at Γ and rough near it. Neutrons are strongly absorbed by natural Hg, and that absorption is left out. The potential has no spins, and magnetic scattering is left out.


Relaxed in the learned potential, S68 has the same structure as S56, with no atom over 0.01 Å from its counterpart. So these
  values are that one structure's, and can't tell those polymorphs apart.